# Thermoelectric transport: GdHoScSnBr11, polymorph F1

The bands are VASP's, in r²SCAN, with a Hubbard U where the polymorph has one.

The nominal charges in GdHoScSnBr11 are Gd +3, Ho +3, Sc +3, Sn +2 and Br -1.

## Thermoelectric transport in GdHoScSnBr11 (F1)

The values are those of one ordering, F1-1, which stands for 44% of the polymorph at 300 K. The other orderings are left out, and so is the scattering by disorder. The bands, and any rates of scattering, are those of the calculation of the carriers.

### From the bands alone

The Seebeck coefficient S is the mean entropy that a carrier takes with it, over its charge. It depends on how the time between collisions changes with energy, and not on its size, so with few carriers, all of one kind, the bands nearly settle it. Rigid bands are filled to each doping. Two simple models show how much it hangs on the scattering: one time for all carriers, and a rate in proportion to the density of states, as sound waves give. σ/τ is the conductivity for each second of that one time. A mean S is tr(σS)/tr σ, in which each direction counts by its conductivity, so off-diagonal terms can put it outside the three entries shown. The second model's rate can turn the sign of S, which is that model's doing and no prediction. Where heat excites about as many carriers as the doping gives, electrons and holes cancel in S, which then hangs on the gap and on the ratio of their times.

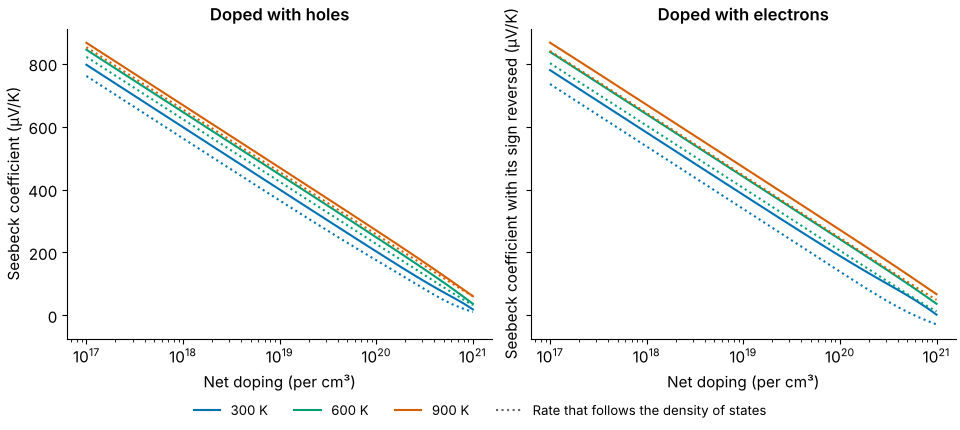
The Seebeck coefficient of GdHoScSnBr11 (F1) from its bands alone, for grains side by side. Solid lines give every carrier the same time between collisions, and dotted ones a rate of scattering in proportion to the density of states.

With holes, BoltzTraP2's sums give the following, with S in μV/K:

| T (K) | Net doping per cm³ | Fermi level into the band (eV) | S xx | S yy | S zz | Mean S | Mean S in the second model | σ/τ (S/(m s)) |
| --- | --- | --- | --- | --- | --- | --- | --- | --- |
| 300 | 10¹⁷ | −0.178 | +788 | +794 | +688 | +797 | +761 | 2.13×10¹⁵ |
| 300 | 3×10¹⁷ | −0.149 | +693 | +700 | +593 | +702 | +666 | 6.38×10¹⁵ |
| 300 | 10¹⁸ | −0.118 | +590 | +596 | +490 | +598 | +563 | 2.13×10¹⁶ |
| 300 | 3×10¹⁸ | −0.090 | +495 | +501 | +395 | +504 | +468 | 6.38×10¹⁶ |
| 300 | 10¹⁹ | −0.058 | +391 | +397 | +292 | +400 | +365 | 2.13×10¹⁷ |
| 300 | 3×10¹⁹ | −0.028 | +297 | +303 | +200 | +306 | +273 | 6.39×10¹⁷ |
| 300 | 10²⁰ | +0.010 | +193 | +200 | +102 | +203 | +175 | 2.12×10¹⁸ |
| 300 | 3×10²⁰ | +0.058 | +100 | +107 | +30 | +112 | +88 | 6.09×10¹⁸ |
| 300 | 10²¹ | +0.150 | +18 | +3 | +3 | +19 | +11 | 1.43×10¹⁹ |
| 600 | 10¹⁷ | −0.407 | +836 | +838 | +769 | +844 | +822 | 1.77×10¹⁵ |
| 600 | 3×10¹⁷ | −0.350 | +742 | +743 | +675 | +750 | +727 | 5.31×10¹⁵ |
| 600 | 10¹⁸ | −0.288 | +638 | +639 | +571 | +646 | +623 | 1.77×10¹⁶ |
| 600 | 3×10¹⁸ | −0.231 | +543 | +545 | +476 | +551 | +529 | 5.30×10¹⁶ |
| 600 | 10¹⁹ | −0.168 | +439 | +441 | +373 | +448 | +425 | 1.76×10¹⁷ |
| 600 | 3×10¹⁹ | −0.110 | +344 | +346 | +279 | +353 | +330 | 5.26×10¹⁷ |
| 600 | 10²⁰ | −0.042 | +240 | +240 | +178 | +248 | +227 | 1.72×10¹⁸ |
| 600 | 3×10²⁰ | +0.029 | +143 | +142 | +93 | +151 | +133 | 4.78×10¹⁸ |
| 600 | 10²¹ | +0.144 | +35 | +22 | +34 | +37 | +32 | 1.10×10¹⁹ |
| 900 | 10¹⁷ | −0.653 | +859 | +858 | +834 | +866 | +853 | 1.40×10¹⁵ |
| 900 | 3×10¹⁷ | −0.568 | +764 | +764 | +740 | +772 | +758 | 4.21×10¹⁵ |
| 900 | 10¹⁸ | −0.474 | +661 | +660 | +636 | +668 | +654 | 1.40×10¹⁶ |
| 900 | 3×10¹⁸ | −0.389 | +566 | +565 | +541 | +573 | +560 | 4.20×10¹⁶ |
| 900 | 10¹⁹ | −0.295 | +462 | +461 | +438 | +470 | +456 | 1.40×10¹⁷ |
| 900 | 3×10¹⁹ | −0.209 | +367 | +366 | +344 | +375 | +361 | 4.16×10¹⁷ |
| 900 | 10²⁰ | −0.111 | +262 | +261 | +245 | +270 | +257 | 1.35×10¹⁸ |
| 900 | 3×10²⁰ | −0.012 | +165 | +163 | +165 | +172 | +162 | 3.76×10¹⁸ |
| 900 | 10²¹ | +0.131 | +51 | +49 | +133 | +61 | +61 | 9.03×10¹⁸ |

With four different tenths of the k-points left out of the fit, the mean S at 300 K and 10¹⁹ holes per cm³ is +400.2, +399.8, +399.8 and +396.9.

With electrons, BoltzTraP2's sums give the following, with S in μV/K:

| T (K) | Net doping per cm³ | Fermi level into the band (eV) | S xx | S yy | S zz | Mean S | Mean S in the second model | σ/τ (S/(m s)) |
| --- | --- | --- | --- | --- | --- | --- | --- | --- |
| 300 | 10¹⁷ | −0.185 | −779 | −777 | −824 | −780 | −735 | 1.07×10¹⁵ |
| 300 | 3×10¹⁷ | −0.157 | −684 | −683 | −729 | −685 | −641 | 3.20×10¹⁵ |
| 300 | 10¹⁸ | −0.126 | −581 | −579 | −626 | −581 | −537 | 1.07×10¹⁶ |
| 300 | 3×10¹⁸ | −0.097 | −486 | −484 | −532 | −487 | −442 | 3.19×10¹⁶ |
| 300 | 10¹⁹ | −0.066 | −383 | −381 | −432 | −383 | −338 | 1.06×10¹⁷ |
| 300 | 3×10¹⁹ | −0.036 | −289 | −287 | −348 | −289 | −243 | 3.11×10¹⁷ |
| 300 | 10²⁰ | +0.001 | −189 | −186 | −280 | −189 | −139 | 9.65×10¹⁷ |
| 300 | 3×10²⁰ | +0.041 | −105 | −99 | −259 | −102 | −48 | 2.36×10¹⁸ |
| 300 | 10²¹ | +0.105 | −5 | +2 | −280 | −2 | +29 | 4.00×10¹⁸ |
| 600 | 10¹⁷ | −0.427 | −836 | −836 | −1048 | −838 | −802 | 5.72×10¹⁴ |
| 600 | 3×10¹⁷ | −0.371 | −741 | −741 | −953 | −743 | −707 | 1.72×10¹⁵ |
| 600 | 10¹⁸ | −0.308 | −637 | −637 | −850 | −639 | −603 | 5.72×10¹⁵ |
| 600 | 3×10¹⁸ | −0.251 | −543 | −543 | −755 | −545 | −509 | 1.71×10¹⁶ |
| 600 | 10¹⁹ | −0.189 | −439 | −439 | −652 | −441 | −405 | 5.68×10¹⁶ |
| 600 | 3×10¹⁹ | −0.131 | −344 | −344 | −557 | −346 | −310 | 1.68×10¹⁷ |
| 600 | 10²⁰ | −0.066 | −240 | −240 | −455 | −242 | −206 | 5.31×10¹⁷ |
| 600 | 3×10²⁰ | 0.000 | −143 | −145 | −360 | −146 | −111 | 1.38×10¹⁸ |
| 600 | 10²¹ | +0.091 | −26 | −37 | −235 | −37 | −13 | 2.76×10¹⁸ |
| 900 | 10¹⁷ | −0.687 | −861 | −866 | −1034 | −867 | −840 | 3.59×10¹⁴ |
| 900 | 3×10¹⁷ | −0.602 | −767 | −773 | −940 | −773 | −747 | 1.08×10¹⁵ |
| 900 | 10¹⁸ | −0.509 | −664 | −669 | −836 | −669 | −643 | 3.59×10¹⁵ |
| 900 | 3×10¹⁸ | −0.424 | −569 | −574 | −742 | −575 | −549 | 1.08×10¹⁶ |
| 900 | 10¹⁹ | −0.330 | −465 | −471 | −638 | −471 | −445 | 3.57×10¹⁶ |
| 900 | 3×10¹⁹ | −0.244 | −370 | −376 | −543 | −376 | −350 | 1.06×10¹⁷ |
| 900 | 10²⁰ | −0.148 | −265 | −272 | −437 | −272 | −246 | 3.40×10¹⁷ |
| 900 | 3×10²⁰ | −0.055 | −168 | −176 | −338 | −176 | −151 | 9.12×10¹⁷ |
| 900 | 10²¹ | +0.066 | −53 | −69 | −215 | −67 | −49 | 2.06×10¹⁸ |

With four different tenths of the k-points left out of the fit, the mean S at 300 K and 10¹⁹ electrons per cm³ is −382.8, −382.4, −382.6 and −381.4.

### Limits

The error bar on a Seebeck coefficient from the bands alone is its largest change when a tenth of the k-points is left out of the fit. That covers the sampling alone, and not the functional or the model. Along (0.98, −0.20, 0.00) and [1 0 2] the holes' mass is over 3, so their motion that way would be by hopping, and band transport's values along it aren't to be believed. Along (0.95, −0.32, 0.00) and [1 0 2] the electrons' mass is over 3, so their motion that way would be by hopping, and band transport's values along it aren't to be believed. Spin–orbit coupling is left out of F1-1, though heavy elements make up much of a band edge in the run that relaxed the cell, so that side's mass is uncertain. U − J is 5.2 eV on Gd f, as fixed by linear response in this compound. The moments were started parallel, which needn't be the lowest order, and the cell ended with 28.0 μB. That state is kept at every temperature. That parts the two spins' edges by 19 meV for holes and 1 meV for electrons. Once heat disorders the moments both spins would count alike, which can double a band's effective density of states and add up to (k/e) ln 2 to the size of its Seebeck coefficient. Spin–orbit coupling is left out, though it's strong in the open f shell of Gd. So the moments are of spin alone, and wherever f states carry the current these values may be off by far more than their error bars. Any open shell's filling is the one in which the run settled, and wasn't compared with others. Ordering F1-156 was tried too, and gave no values. The calculation did not end in the time allowed. The 4f electrons are held in the core, so their levels and moments, which may trap or scatter carriers, are left out. No power factor is given. Moments that heat has disordered would scatter the carriers and change their bands, which this calculation leaves out. The bands are taken as rigid, and as they are at 0 K. Whether the crystal can be doped so far, or survives these temperatures, isn't decided here.
